# The vibrations of Mg5Zn4O2F14

The nominal charges in Mg5Zn4O2F14 are Mg +2, Zn +2, O -2 and F -1. These are the harmonic vibrations of its low states, in a learned interatomic potential.

## S1, at 0.0 meV/atom

Harmonic phonons, in a supercell of 150 atoms: the mean frequency is 9.41 THz and the highest 19.08 THz.
This small supercell only interpolates most wave vectors, so imaginary modes in it are weak evidence of instability. They came out at q = (0, 0, 0.5), 1.06i THz.
On the mesh, 0.1% of the modes came out below 0.3i THz. Imaginary modes count as real in what follows.
The zero-point energy is 58.4 meV/atom. The vibrational free energy is 30.4 meV/atom at 300 K and -187.2 at 900 K, with entropies of 2.47 and 5.49 k per atom.

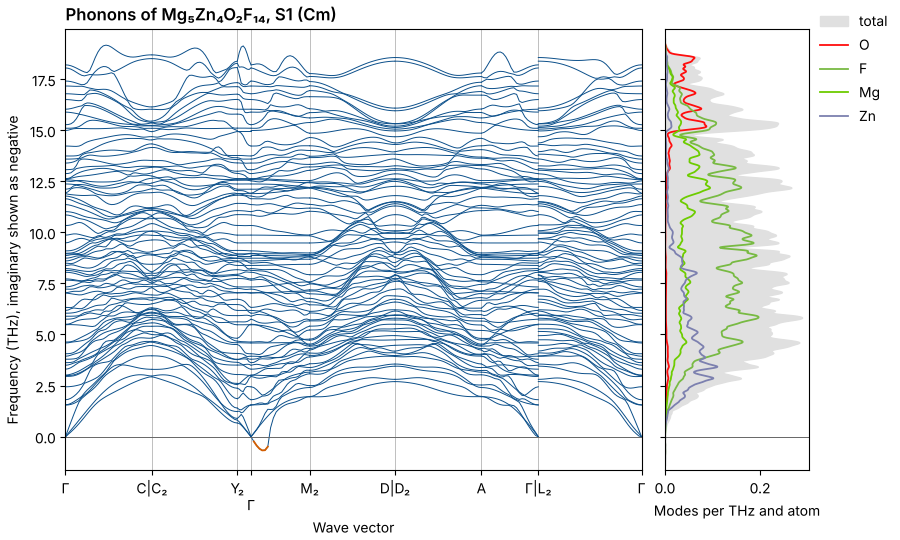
The phonon dispersion of S1, the lowest state, and its density of states by element, from finite displacements in a supercell of 1200 atoms in the learned potential, with no splitting of longitudinal and transverse optical modes at Γ. A branch dips to 0.68i THz, but only where it is interpolated: at the wave vectors that the supercell holds, none is imaginary. The search's smaller supercell had given 1.06i THz at q = (0, 0, 0.5), which this one doesn't bear out. The top tenth of the frequency range, which ends near 19.1 THz, is 65% O and 16% F by kinetic energy, and the lowest 15% of the modes are 47% Zn and 37% F.

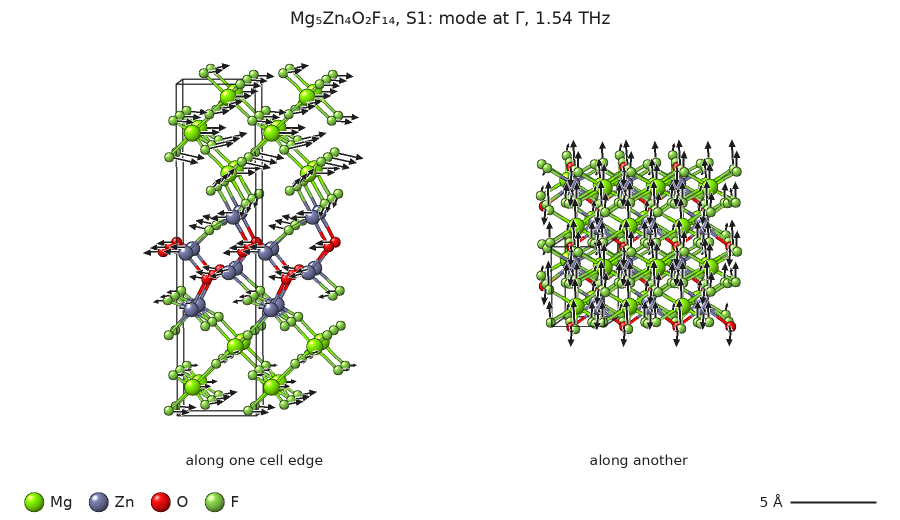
The lowest optical mode at Γ, in S1: 1.54 THz (51 cm⁻¹). By kinetic energy it is 42% F, 33% Zn and 20% Mg. The arrows give the atoms' displacements, much enlarged and seen along two edges of the cell. Those under 15% of the largest are left out.

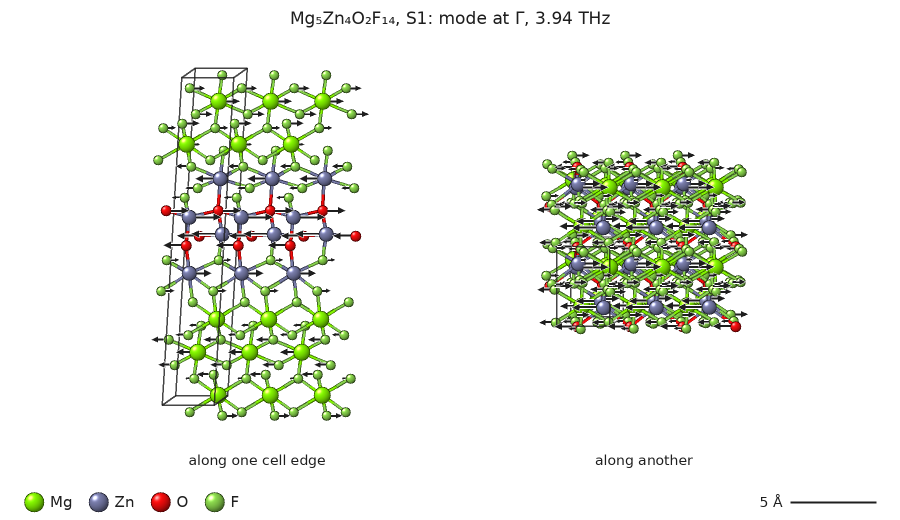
The mode at Γ in which Zn carries most of the motion, in S1: 3.94 THz (131 cm⁻¹). By kinetic energy it is 74% Zn and 13% F. The arrows give the atoms' displacements, much enlarged and seen along two edges of the cell. Those under 15% of the largest are left out.

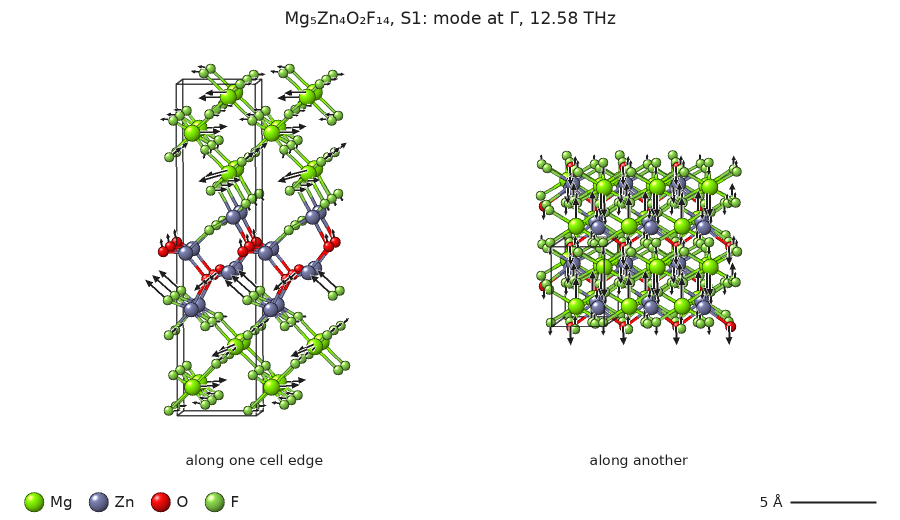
The mode at Γ in which Mg carries most of the motion, in S1: 12.58 THz (420 cm⁻¹). By kinetic energy it is 63% Mg and 30% F. The arrows give the atoms' displacements, much enlarged and seen along two edges of the cell. Those under 15% of the largest are left out.

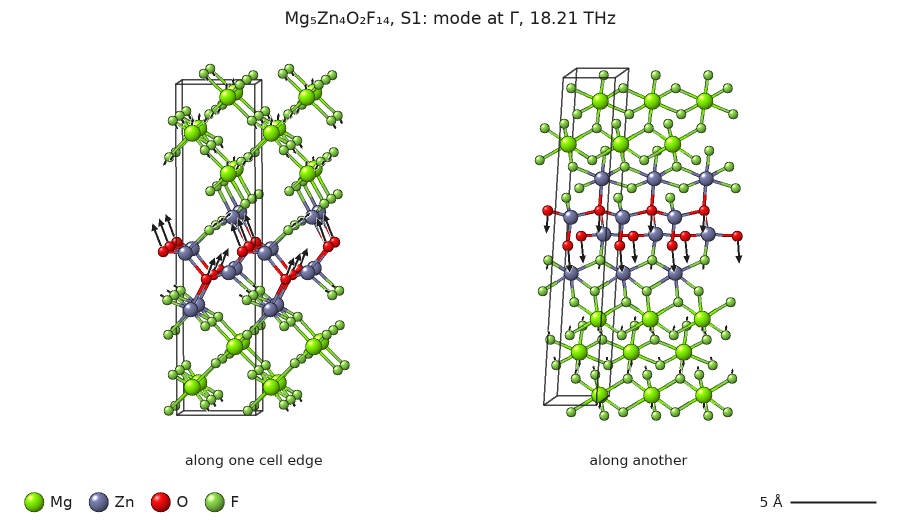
The highest mode at Γ, in S1: 18.21 THz (607 cm⁻¹). By kinetic energy it is 59% O, 17% F, 13% Mg and 11% Zn. The arrows give the atoms' displacements, much enlarged and seen along two edges of the cell. Those under 15% of the largest are left out.

## S3, at +2.3 meV/atom

Harmonic phonons, in a supercell of 150 atoms: the mean frequency is 9.41 THz and the highest 19.09 THz.
This small supercell only interpolates most wave vectors, so imaginary modes in it are weak evidence of instability. They came out at q = (0, 0, 0.5), 1.18i THz.
On the mesh, 0.2% of the modes came out below 0.3i THz. Imaginary modes count as real in what follows.
The zero-point energy is 58.4 meV/atom. The vibrational free energy is 30.4 meV/atom at 300 K and -187.0 at 900 K, with entropies of 2.46 and 5.49 k per atom.

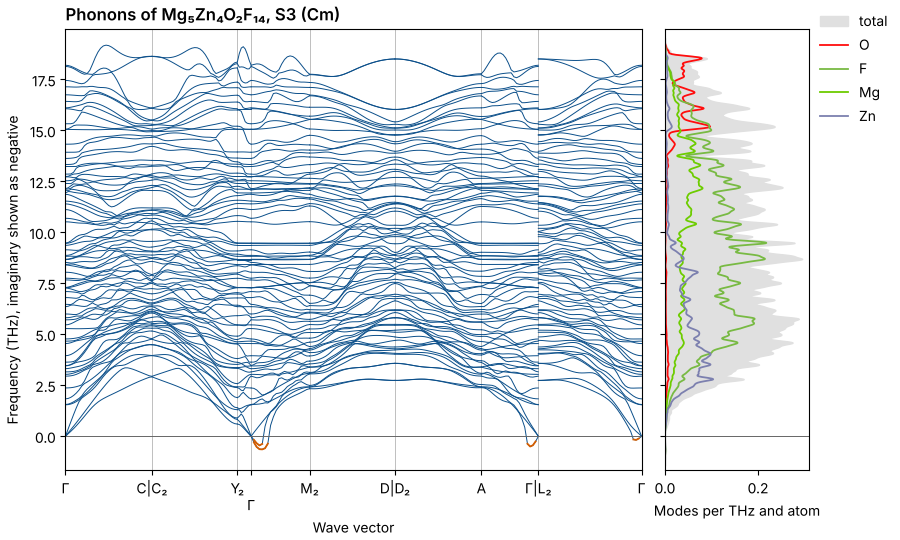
The phonon dispersion of S3, at +2.3 meV/atom, and its density of states by element, from finite displacements in a supercell of 1200 atoms in the learned potential, with no splitting of longitudinal and transverse optical modes at Γ. A branch dips to 0.66i THz, but only where it is interpolated: at the wave vectors that the supercell holds, none is imaginary. The search's smaller supercell had given 1.18i THz at q = (0, 0, 0.5), which this one doesn't bear out. The top tenth of the frequency range, which ends near 19.2 THz, is 64% O and 16% F by kinetic energy, and the lowest 15% of the modes are 46% Zn and 38% F.

## S46, at +5.7 meV/atom

Harmonic phonons, in a supercell of 200 atoms: the mean frequency is 9.40 THz and the highest 19.05 THz.
This small supercell only interpolates most wave vectors, so imaginary modes in it are weak evidence of instability. They came out at q = (0, 0, 0.5), 1.30i THz (its cell is too large to follow).
On the mesh, 0.1% of the modes came out below 0.3i THz. Imaginary modes count as real in what follows.
The zero-point energy is 58.3 meV/atom. The vibrational free energy is 29.9 meV/atom at 300 K and -188.7 at 900 K, with entropies of 2.48 and 5.51 k per atom.

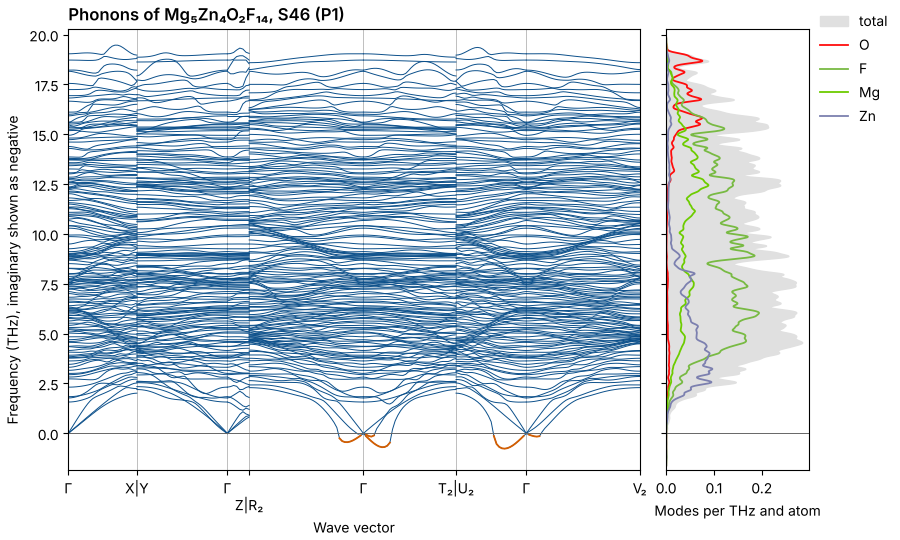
The phonon dispersion of S46, at +5.7 meV/atom, and its density of states by element, from finite displacements in a supercell of 1600 atoms in the learned potential, with no splitting of longitudinal and transverse optical modes at Γ. A branch dips to 0.77i THz, but only where it is interpolated: at the wave vectors that the supercell holds, none is imaginary. The search's smaller supercell had given 1.30i THz at q = (0, 0, 0.5), which this one doesn't bear out. The top tenth of the frequency range, which ends near 19.4 THz, is 68% O by kinetic energy, and the lowest 15% of the modes are 48% Zn and 38% F.
